# Infrared spectrum and reflectivity: Na2Li2TiSiF12, polymorph S40

The nominal charges in Na2Li2TiSiF12 are Na +1, Li +1, Ti +4, Si +4 and F -1.

## The lines

A vibration absorbs infrared light if it moves charge. Its dipole p is the sum over the atoms of the Born charge times the mass-weighted eigenvector over the root of the mass. The modes are from r²SCAN+rVV10 and the Born charges from r²SCAN, both in our DFT code. A line's strength, averaged over directions, is 974.88 |p|² in km/mol of cells, with p in e/√amu. For the strongest, at 565 cm⁻¹ (A′), that is 974.88 × 1.33314 = 1299.7 km/mol, or 649.8 for each of the cell's 2 formula units.

| cm⁻¹ | µm | Symmetry | Strength (km/mol per formula unit) | Share of all (%) | Share along x, y, z (%) | Kinetic energy and motion |
| --- | --- | --- | --- | --- | --- | --- |
| 83.2 | 120.2 | A″ (∥ b) | 1.97 | 0.0 | 0 100 0 | F 60%, Na 16% |
| 85.9 | 116.4 | A′ (⊥ b) | 3.51 | 0.1 | 12 0 88 | F 63% |
| 86.1 | 116.2 | A″ (∥ b) | 12.8 | 0.2 | 0 100 0 | F 62%, Ti 17% |
| 96.9 | 103.2 | A′ (⊥ b) | 1.79 | 0.0 | 46 0 54 | F 74% |
| 100.2 | 99.8 | A′ (⊥ b) | 1.43 | 0.0 | 36 0 64 | F 71% |
| 101.9 | 98.1 | A″ (∥ b) | 0.0122 | 0.0 | 0 100 0 | F 59%, Na 26% |
| 117.1 | 85.4 | A′ (⊥ b) | 8.89 | 0.1 | 88 0 12 | F 65%, Ti 15% |
| 122.1 | 81.9 | A′ (⊥ b) | 4.74 | 0.1 | 0 0 100 | F 65%, Na 21% |
| 123.9 | 80.7 | A″ (∥ b) | 8.12 | 0.1 | 0 100 0 | F 83% |
| 126.6 | 79.0 | A″ (∥ b) | 1.04 | 0.0 | 0 100 0 | F 76%, Na 18% |
| 130.9 | 76.4 | A″ (∥ b) | 18.4 | 0.3 | 0 100 0 | F 90% |
| 133.0 | 75.2 | A′ (⊥ b) | 1.81 | 0.0 | 55 0 45 | F 89% |
| 136.0 | 73.5 | A′ (⊥ b) | 1.57 | 0.0 | 95 0 5 | F 79%, Na 20% |
| 137.1 | 73.0 | A″ (∥ b) | 0.0039 | 0.0 | 0 100 0 | F 77% |
| 143.0 | 69.9 | A′ (⊥ b) | 16.8 | 0.3 | 71 0 29 | F 87% |
| 144.7 | 69.1 | A″ (∥ b) | 4.62 | 0.1 | 0 100 0 | F 82% |
| 147.1 | 68.0 | A′ (⊥ b) | 21.3 | 0.3 | 100 0 0 | F 91% |
| 152.9 | 65.4 | A′ (⊥ b) | 1.92 | 0.0 | 64 0 36 | F 51%, Na 46% |
| 153.5 | 65.1 | A″ (∥ b) | 18.6 | 0.3 | 0 100 0 | F 64% |
| 156.8 | 63.8 | A′ (⊥ b) | 13.8 | 0.2 | 6 0 94 | F 63%, Na 34% |
| 157.1 | 63.6 | A″ (∥ b) | 7.92 | 0.1 | 0 100 0 | F 82% |
| 160.3 | 62.4 | A″ (∥ b) | 0.0830 | 0.0 | 0 100 0 | F 83% |
| 166.6 | 60.0 | A″ (∥ b) | 6.74 | 0.1 | 0 100 0 | F 56%, Na 34% |
| 170.0 | 58.8 | A″ (∥ b) | 58.7 | 1.0 | 0 100 0 | Na 57%, F 39% |
| 175.0 | 57.1 | A′ (⊥ b) | 107 | 1.7 | 1 0 99 | Na 77%, F 20% |
| 178.6 | 56.0 | A″ (∥ b) | 3.31 | 0.1 | 0 100 0 | F 54%, Na 44% |
| 178.8 | 55.9 | A′ (⊥ b) | 3.57 | 0.1 | 96 0 4 | F 52%, Na 45% |
| 183.9 | 54.4 | A″ (∥ b) | 0.314 | 0.0 | 0 100 0 | F 63%, Na 30% |
| 186.6 | 53.6 | A′ (⊥ b) | 5.10 | 0.1 | 60 0 40 | F 80%, Na 15% |
| 194.5 | 51.4 | A″ (∥ b) | 1.50 | 0.0 | 0 100 0 | F 57%, Na 36% |
| 198.9 | 50.3 | A″ (∥ b) | 0.903 | 0.0 | 0 100 0 | F 61%, Na 36% |
| 201.7 | 49.6 | A′ (⊥ b) | 17.0 | 0.3 | 32 0 68 | Na 70%, F 26% |
| 203.6 | 49.1 | A″ (∥ b) | 12.5 | 0.2 | 0 100 0 | Na 57%, F 41% |
| 206.0 | 48.5 | A′ (⊥ b) | 23.0 | 0.4 | 89 0 11 | F 81% |
| 211.0 | 47.4 | A″ (∥ b) | 0.261 | 0.0 | 0 100 0 | Na 53%, F 44% |
| 211.5 | 47.3 | A′ (⊥ b) | 18.7 | 0.3 | 77 0 23 | Na 64%, F 32% |
| 220.7 | 45.3 | A″ (∥ b) | 49.9 | 0.8 | 0 100 0 | Na 73%, F 22% |
| 221.7 | 45.1 | A′ (⊥ b) | 115 | 1.9 | 93 0 7 | F 58%, Na 33% |
| 233.9 | 42.8 | A′ (⊥ b) | 104 | 1.7 | 100 0 0 | F 51%, Na 43% |
| 247.0 | 40.5 | A″ (∥ b) | 5.07 | 0.1 | 0 100 0 | Li 60%, F 32% |
| 253.2 | 39.5 | A′ (⊥ b) | 74.1 | 1.2 | 0 0 100 | Li 68%, F 25% |
| 259.0 | 38.6 | A″ (∥ b) | 45.2 | 0.7 | 0 100 0 | F 64%, Ti 18% |
| 261.0 | 38.3 | A″ (∥ b) | 23.1 | 0.4 | 0 100 0 | F 86% |
| 262.0 | 38.2 | A′ (⊥ b) | 9.46 | 0.2 | 76 0 24 | F 76% |
| 269.2 | 37.1 | A′ (⊥ b) | 169 | 2.8 | 0 0 100 | F 76% |
| 272.3 | 36.7 | A″ (∥ b) | 0.143 | 0.0 | 0 100 0 | F 79% |
| 273.3 | 36.6 | A′ (⊥ b) | 36.1 | 0.6 | 3 0 97 | F 91% |
| 277.2 | 36.1 | A″ (∥ b) | 0.197 | 0.0 | 0 100 0 | F 89% |
| 279.3 | 35.8 | A′ (⊥ b) | 22.3 | 0.4 | 15 0 85 | F 93% |
| 283.0 | 35.3 | A″ (∥ b) | 1.53 | 0.0 | 0 100 0 | F 69%, Li 20% |
| 288.0 | 34.7 | A″ (∥ b) | 9.76 | 0.2 | 0 100 0 | F 91% |
| 293.5 | 34.1 | A′ (⊥ b) | 5.78 | 0.1 | 97 0 3 | F 85% |
| 296.5 | 33.7 | A′ (⊥ b) | 71.4 | 1.2 | 37 0 63 | F 69%, Li 17% |
| 302.8 | 33.0 | A′ (⊥ b) | 187 | 3.1 | 1 0 99 | F 77% |
| 306.9 | 32.6 | A″ (∥ b) | 0.962 | 0.0 | 0 100 0 | F 86% |
| 312.3 | 32.0 | A′ (⊥ b) | 26.6 | 0.4 | 11 0 89 | F 92% |
| 313.8 | 31.9 | A″ (∥ b) | 112 | 1.8 | 0 100 0 | F 84% |
| 324.6 | 30.8 | A′ (⊥ b) | 28.9 | 0.5 | 14 0 86 | F 71%, Li 23% |
| 326.9 | 30.6 | A″ (∥ b) | 179 | 2.9 | 0 100 0 | F 77%, Li 16% |
| 347.0 | 28.8 | A″ (∥ b) | 226 | 3.7 | 0 100 0 | Li 66%, F 29% |
| 352.0 | 28.4 | A′ (⊥ b) | 27.9 | 0.5 | 87 0 13 | Li 61%, F 36% |
| 367.4 | 27.2 | A′ (⊥ b) | 141 | 2.3 | 92 0 8 | Li 80%, F 16% |
| 372.4 | 26.9 | A″ (∥ b) | 54.0 | 0.9 | 0 100 0 | Li 78%, F 20% |
| 380.5 | 26.3 | A′ (⊥ b) | 42.1 | 0.7 | 74 0 26 | Li 50%, F 47% |
| 383.8 | 26.1 | A″ (∥ b) | 185 | 3.0 | 0 100 0 | F 50%, Li 47% |
| 395.2 | 25.3 | A′ (⊥ b) | 86.2 | 1.4 | 44 0 56 | F 64%, Li 34% |
| 396.1 | 25.2 | A″ (∥ b) | 1.54 | 0.0 | 0 100 0 | F 91% |
| 401.8 | 24.9 | A′ (⊥ b) | 67.0 | 1.1 | 23 0 77 | F 69%, Li 28% |
| 402.4 | 24.9 | A″ (∥ b) | 5.17 | 0.1 | 0 100 0 | Li 54%, F 42% |
| 404.2 | 24.7 | A′ (⊥ b) | 97.7 | 1.6 | 3 0 97 | F 67%, Li 31% |
| 407.4 | 24.5 | A″ (∥ b) | 4.78 | 0.1 | 0 100 0 | F 59%, Li 39% |
| 411.4 | 24.3 | A″ (∥ b) | 3.26 | 0.1 | 0 100 0 | F 77%, Li 22% |
| 412.2 | 24.3 | A′ (⊥ b) | 5.84 | 0.1 | 9 0 91 | F 97% |
| 417.1 | 24.0 | A″ (∥ b) | 15.0 | 0.2 | 0 100 0 | F 72%, Li 25% |
| 425.3 | 23.5 | A′ (⊥ b) | 2.69 | 0.0 | 15 0 85 | Li 55%, F 40% |
| 462.7 | 21.6 | A′ (⊥ b) | 27.4 | 0.4 | 100 0 0 | F 94% |
| 462.8 | 21.6 | A″ (∥ b) | 8.94 | 0.1 | 0 100 0 | F 92% |
| 471.4 | 21.2 | A′ (⊥ b) | 93.8 | 1.5 | 42 0 58 | F 79% |
| 479.1 | 20.9 | A″ (∥ b) | 0.143 | 0.0 | 0 100 0 | F 95% |
| 480.4 | 20.8 | A′ (⊥ b) | 27.7 | 0.5 | 0 0 100 | F 87% |
| 484.9 | 20.6 | A″ (∥ b) | 3.04 | 0.0 | 0 100 0 | F 80% |
| 487.2 | 20.5 | A′ (⊥ b) | 16.8 | 0.3 | 82 0 18 | F 93% |
| 492.1 | 20.3 | A″ (∥ b) | 0.303 | 0.0 | 0 100 0 | F 82% |
| 493.2 | 20.3 | A′ (⊥ b) | 0.783 | 0.0 | 67 0 33 | F 87% |
| 503.1 | 19.9 | A″ (∥ b) | 20.4 | 0.3 | 0 100 0 | F 93% |
| 507.3 | 19.7 | A″ (∥ b) | 10.9 | 0.2 | 0 100 0 | F 79% |
| 508.0 | 19.7 | A′ (⊥ b) | 28.2 | 0.5 | 60 0 40 | F 89% |
| 509.2 | 19.6 | A′ (⊥ b) | 38.6 | 0.6 | 82 0 18 | F 77% |
| 539.0 | 18.6 | A″ (∥ b) | 4.10 | 0.1 | 0 100 0 | F 90% |
| 564.9 | 17.7 | A′ (⊥ b) | 650 | 10.6 | 96 0 4 | F 62%, Ti 36% |
| 584.5 | 17.1 | A″ (∥ b) | 14.3 | 0.2 | 0 100 0 | F 60%, Ti 35% |
| 588.2 | 17.0 | A′ (⊥ b) | 532 | 8.7 | 6 0 94 | F 58%, Ti 37% |
| 611.1 | 16.4 | A″ (∥ b) | 295 | 4.8 | 0 100 0 | F 75%, Ti 20% |
| 614.2 | 16.3 | A′ (⊥ b) | 60.6 | 1.0 | 0 0 100 | F 69%, Ti 25% |
| 628.9 | 15.9 | A″ (∥ b) | 368 | 6.0 | 0 100 0 | F 75%, Ti 16% |
| 630.2 | 15.9 | A″ (∥ b) | 46.2 | 0.8 | 0 100 0 | F 51%, Ti 42% |
| 633.5 | 15.8 | A′ (⊥ b) | 19.8 | 0.3 | 93 0 7 | F 76%, Ti 20% |
| 660.9 | 15.1 | A″ (∥ b) | 2.09 | 0.0 | 0 100 0 | F 97%; stretches Si–F |
| 663.9 | 15.1 | A′ (⊥ b) | 0.732 | 0.0 | 74 0 26 | F 96%; stretches Si–F |
| 714.0 | 14.0 | A′ (⊥ b) | 508 | 8.3 | 87 0 13 | Si 58%, F 41%; stretches Si–F |
| 730.1 | 13.7 | A″ (∥ b) | 5.20 | 0.1 | 0 100 0 | Si 59%, F 39%; stretches Si–F |
| 730.6 | 13.7 | A′ (⊥ b) | 458 | 7.5 | 17 0 83 | Si 59%, F 39%; stretches Si–F |
| 763.8 | 13.1 | A″ (∥ b) | 2.26 | 0.0 | 0 100 0 | Si 61%, F 35%; stretches Si–F |
| 764.7 | 13.1 | A′ (⊥ b) | 24.2 | 0.4 | 87 0 13 | Si 58%, F 39%; stretches Si–F |
| 777.3 | 12.9 | A″ (∥ b) | 214 | 3.5 | 0 100 0 | Si 51%, F 41%; stretches Si–F |

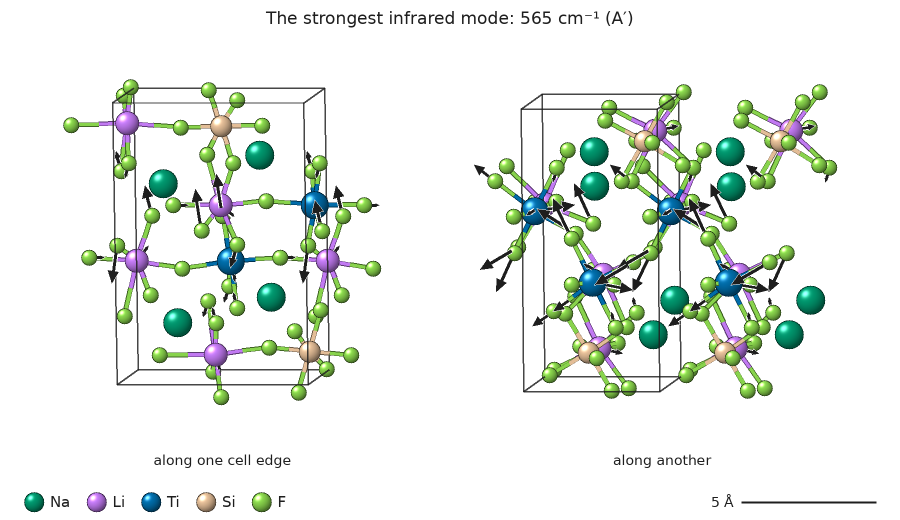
The strongest infrared mode of polymorph S40 of Na2Li2TiSiF12, at 565 cm⁻¹ (A′). Its kinetic energy and motion: F 62%, Ti 36%. The arrows give the atoms' displacements, much enlarged and seen along two edges of the cell. Those under 15% of the largest are left out.

## The spectrum

A line's oscillator tensor is S(αβ) = 4π(e²/4πε₀) p(α) p(β)/V, with e²/4πε₀ = 14.400 eV Å and V = 389.70 Å³, times 521.47² to put it in cm⁻². With ε∞, from the permittivity's run, in the last row:

| cm⁻¹ | S xx | yy | zz | yz | xz | xy |
| --- | --- | --- | --- | --- | --- | --- |
| 83.2 | 0 | 510 | 0 | 0 | 0 | 0 |
| 85.9 | 106 | 0 | 805 | 0 | -292 | 0 |
| 86.1 | 0 | 3306 | 0 | 0 | 0 | 0 |
| 96.9 | 213 | 0 | 252 | 0 | -231 | 0 |
| 100.2 | 134 | 0 | 236 | 0 | 178 | 0 |
| 101.9 | 0 | 3 | 0 | 0 | 0 | 0 |
| 117.1 | 2026 | 0 | 275 | 0 | 747 | 0 |
| 122.1 | 3 | 0 | 1225 | 0 | 62 | 0 |
| 123.9 | 0 | 2104 | 0 | 0 | 0 | 0 |
| 126.6 | 0 | 270 | 0 | 0 | 0 | 0 |
| 130.9 | 0 | 4774 | 0 | 0 | 0 | 0 |
| 133.0 | 259 | 0 | 210 | 0 | 233 | 0 |
| 136.0 | 388 | 0 | 20 | 0 | -88 | 0 |
| 137.1 | 0 | 1 | 0 | 0 | 0 | 0 |
| 143.0 | 3105 | 0 | 1253 | 0 | 1973 | 0 |
| 144.7 | 0 | 1196 | 0 | 0 | 0 | 0 |
| 147.1 | 5515 | 0 | 3 | 0 | -124 | 0 |
| 152.9 | 319 | 0 | 179 | 0 | -239 | 0 |
| 153.5 | 0 | 4812 | 0 | 0 | 0 | 0 |
| 156.8 | 221 | 0 | 3347 | 0 | 860 | 0 |
| 157.1 | 0 | 2052 | 0 | 0 | 0 | 0 |
| 160.3 | 0 | 22 | 0 | 0 | 0 | 0 |
| 166.6 | 0 | 1745 | 0 | 0 | 0 | 0 |
| 170.0 | 0 | 15216 | 0 | 0 | 0 | 0 |
| 175.0 | 330 | 0 | 27382 | 0 | -3004 | 0 |
| 178.6 | 0 | 858 | 0 | 0 | 0 | 0 |
| 178.8 | 893 | 0 | 33 | 0 | 171 | 0 |
| 183.9 | 0 | 81 | 0 | 0 | 0 | 0 |
| 186.6 | 794 | 0 | 527 | 0 | 647 | 0 |
| 194.5 | 0 | 388 | 0 | 0 | 0 | 0 |
| 198.9 | 0 | 234 | 0 | 0 | 0 | 0 |
| 201.7 | 1396 | 0 | 3013 | 0 | -2051 | 0 |
| 203.6 | 0 | 3239 | 0 | 0 | 0 | 0 |
| 206.0 | 5330 | 0 | 640 | 0 | -1847 | 0 |
| 211.0 | 0 | 68 | 0 | 0 | 0 | 0 |
| 211.5 | 3710 | 0 | 1138 | 0 | -2054 | 0 |
| 220.7 | 0 | 12931 | 0 | 0 | 0 | 0 |
| 221.7 | 27669 | 0 | 2179 | 0 | -7764 | 0 |
| 233.9 | 27061 | 0 | 5 | 0 | -381 | 0 |
| 247.0 | 0 | 1314 | 0 | 0 | 0 | 0 |
| 253.2 | 38 | 0 | 19147 | 0 | 850 | 0 |
| 259.0 | 0 | 11714 | 0 | 0 | 0 | 0 |
| 261.0 | 0 | 5993 | 0 | 0 | 0 | 0 |
| 262.0 | 1870 | 0 | 581 | 0 | 1042 | 0 |
| 269.2 | 212 | 0 | 43507 | 0 | 3037 | 0 |
| 272.3 | 0 | 37 | 0 | 0 | 0 | 0 |
| 273.3 | 241 | 0 | 9119 | 0 | 1484 | 0 |
| 277.2 | 0 | 51 | 0 | 0 | 0 | 0 |
| 279.3 | 861 | 0 | 4914 | 0 | 2056 | 0 |
| 283.0 | 0 | 397 | 0 | 0 | 0 | 0 |
| 288.0 | 0 | 2527 | 0 | 0 | 0 | 0 |
| 293.5 | 1455 | 0 | 44 | 0 | 252 | 0 |
| 296.5 | 6853 | 0 | 11648 | 0 | -8934 | 0 |
| 302.8 | 321 | 0 | 48238 | 0 | -3935 | 0 |
| 306.9 | 0 | 249 | 0 | 0 | 0 | 0 |
| 312.3 | 733 | 0 | 6148 | 0 | 2123 | 0 |
| 313.8 | 0 | 28925 | 0 | 0 | 0 | 0 |
| 324.6 | 1029 | 0 | 6451 | 0 | 2576 | 0 |
| 326.9 | 0 | 46489 | 0 | 0 | 0 | 0 |
| 347.0 | 0 | 58480 | 0 | 0 | 0 | 0 |
| 352.0 | 6304 | 0 | 910 | 0 | -2395 | 0 |
| 367.4 | 33784 | 0 | 2831 | 0 | -9780 | 0 |
| 372.4 | 0 | 13985 | 0 | 0 | 0 | 0 |
| 380.5 | 8055 | 0 | 2849 | 0 | -4791 | 0 |
| 383.8 | 0 | 47838 | 0 | 0 | 0 | 0 |
| 395.2 | 9924 | 0 | 12398 | 0 | 11092 | 0 |
| 396.1 | 0 | 400 | 0 | 0 | 0 | 0 |
| 401.8 | 3955 | 0 | 13391 | 0 | 7278 | 0 |
| 402.4 | 0 | 1339 | 0 | 0 | 0 | 0 |
| 404.2 | 853 | 0 | 24455 | 0 | 4567 | 0 |
| 407.4 | 0 | 1239 | 0 | 0 | 0 | 0 |
| 411.4 | 0 | 846 | 0 | 0 | 0 | 0 |
| 412.2 | 141 | 0 | 1373 | 0 | 439 | 0 |
| 417.1 | 0 | 3887 | 0 | 0 | 0 | 0 |
| 425.3 | 104 | 0 | 593 | 0 | 249 | 0 |
| 462.7 | 7091 | 0 | 6 | 0 | 204 | 0 |
| 462.8 | 0 | 2317 | 0 | 0 | 0 | 0 |
| 471.4 | 10306 | 0 | 14001 | 0 | 12013 | 0 |
| 479.1 | 0 | 37 | 0 | 0 | 0 | 0 |
| 480.4 | 2 | 0 | 7170 | 0 | 118 | 0 |
| 484.9 | 0 | 788 | 0 | 0 | 0 | 0 |
| 487.2 | 3563 | 0 | 792 | 0 | 1680 | 0 |
| 492.1 | 0 | 79 | 0 | 0 | 0 | 0 |
| 493.2 | 136 | 0 | 66 | 0 | 95 | 0 |
| 503.1 | 0 | 5282 | 0 | 0 | 0 | 0 |
| 507.3 | 0 | 2819 | 0 | 0 | 0 | 0 |
| 508.0 | 4365 | 0 | 2930 | 0 | -3576 | 0 |
| 509.2 | 8155 | 0 | 1832 | 0 | -3866 | 0 |
| 539.0 | 0 | 1062 | 0 | 0 | 0 | 0 |
| 564.9 | 161522 | 0 | 6811 | 0 | 33167 | 0 |
| 584.5 | 0 | 3692 | 0 | 0 | 0 | 0 |
| 588.2 | 8472 | 0 | 129224 | 0 | -33088 | 0 |
| 611.1 | 0 | 76331 | 0 | 0 | 0 | 0 |
| 614.2 | 14 | 0 | 15679 | 0 | 464 | 0 |
| 628.9 | 0 | 95284 | 0 | 0 | 0 | 0 |
| 630.2 | 0 | 11966 | 0 | 0 | 0 | 0 |
| 633.5 | 4771 | 0 | 369 | 0 | -1328 | 0 |
| 660.9 | 0 | 542 | 0 | 0 | 0 | 0 |
| 663.9 | 140 | 0 | 49 | 0 | 83 | 0 |
| 714.0 | 113819 | 0 | 17678 | 0 | -44856 | 0 |
| 730.1 | 0 | 1348 | 0 | 0 | 0 | 0 |
| 730.6 | 19685 | 0 | 98839 | 0 | 44109 | 0 |
| 763.8 | 0 | 585 | 0 | 0 | 0 | 0 |
| 764.7 | 5446 | 0 | 823 | 0 | -2117 | 0 |
| 777.3 | 0 | 55426 | 0 | 0 | 0 | 0 |
| ε∞ | 2.084 | 2.080 | 2.095 | 0.000 | -0.005 | 0.000 |

Each line is a damped oscillator, which adds S/(ω₀² − ω² − iγω) to ε∞. A harmonic calculation gives no γ, so for drawing and tabulating the curves it is set to 3 cm⁻¹ plus 2% of ω₀, which is a setting and not a result. The peaks' heights rest on that, and their areas don't. With the complex index N = √ε, the reflectivity at normal incidence is |(N − 1)/(N + 1)|² and the absorption coefficient is 4πω Im N, with ω in cm⁻¹. Where a line is strong enough for its longitudinal frequency to lie well above it compared with the damping, the real part of the permittivity along its polarisation is negative over much of the range between the two, so light of that polarisation is strongly reflected there (a reststrahlen band), with a peak reflectivity that depends on the assumed damping. The permittivity has off-diagonal entries, which mix the polarisations, so these curves from its diagonal are approximate.

| cm⁻¹ | ε xx (real, imaginary) | ε yy (real, imaginary) | ε zz (real, imaginary) | Reflectivity along x, y, z (%) | Mean absorption (cm⁻¹) |
| --- | --- | --- | --- | --- | --- |
| 10 | 5.68, 0.01 | 7.02, 0.01 | 6.68, 0.01 | 16.7 20.4 19.5 | 0.178 |
| 20 | 5.71, 0.01 | 7.07, 0.02 | 6.71, 0.01 | 16.8 20.5 19.6 | 0.734 |
| 30 | 5.75, 0.02 | 7.16, 0.03 | 6.76, 0.02 | 16.9 20.8 19.7 | 1.74 |
| 40 | 5.81, 0.02 | 7.30, 0.05 | 6.84, 0.03 | 17.1 21.1 20.0 | 3.37 |
| 50 | 5.89, 0.03 | 7.52, 0.08 | 6.95, 0.04 | 17.3 21.7 20.2 | 6.01 |
| 60 | 6.00, 0.04 | 7.87, 0.13 | 7.11, 0.06 | 17.7 22.5 20.7 | 10.8 |
| 70 | 6.16, 0.06 | 8.57, 0.28 | 7.38, 0.10 | 18.1 24.1 21.3 | 23.0 |
| 80 | 6.42, 0.12 | 10.78, 1.62 | 7.99, 0.36 | 18.8 28.8 22.8 | 112 |
| 90 | 6.58, 0.23 | 3.72, 2.40 | 6.83, 0.68 | 19.3 14.7 20.1 | 290 |
| 100 | 6.65, 0.61 | 6.66, 0.44 | 7.19, 0.86 | 19.6 19.6 21.1 | 152 |
| 110 | 7.62, 0.57 | 8.10, 0.46 | 7.92, 0.34 | 22.0 23.1 22.6 | 113 |
| 120 | 5.55, 1.72 | 10.47, 1.73 | 8.66, 1.59 | 17.6 28.3 24.8 | 450 |
| 130 | 7.66, 0.85 | 8.62, 6.97 | 8.17, 0.67 | 22.2 31.6 23.3 | 752 |
| 140 | 9.75, 3.15 | 7.34, 1.64 | 9.58, 1.24 | 28.0 22.0 26.4 | 586 |
| 150 | 1.93, 4.13 | 10.14, 3.58 | 10.28, 1.44 | 21.4 29.0 27.8 | 1209 |
| 160 | 4.47, 0.81 | 7.03, 3.94 | 9.58, 2.93 | 13.3 24.5 27.5 | 922 |
| 170 | 6.19, 0.61 | 3.83, 15.35 | 17.07, 7.49 | 18.3 45.7 39.8 | 2462 |
| 180 | 6.72, 1.33 | 0.94, 2.39 | -4.04, 7.58 | 20.2 14.8 52.1 | 2767 |
| 190 | 7.76, 1.13 | 4.08, 1.01 | 2.47, 1.72 | 22.6 12.2 9.6 | 773 |
| 200 | 10.72, 2.77 | 6.04, 1.96 | 5.52, 2.59 | 29.3 19.2 19.1 | 1133 |
| 210 | 9.75, 5.81 | 5.99, 1.75 | 5.24, 1.78 | 31.1 18.8 16.9 | 1434 |
| 220 | 12.37, 15.65 | 6.08, 8.11 | 6.64, 1.86 | 44.5 32.3 20.5 | 3434 |
| 230 | 4.42, 10.56 | 3.10, 1.50 | 7.50, 1.06 | 37.7 10.3 21.9 | 2390 |
| 240 | -6.34, 5.11 | 5.59, 1.03 | 10.27, 1.60 | 65.6 16.9 27.9 | 3172 |
| 250 | -1.35, 1.35 | 7.35, 2.10 | 14.57, 7.13 | 46.8 22.4 37.4 | 2691 |
| 260 | 0.85, 1.38 | 4.67, 8.31 | 10.53, 6.83 | 8.2 32.8 33.2 | 3470 |
| 270 | 1.46, 0.85 | 3.51, 1.66 | 3.58, 22.53 | 3.5 11.9 53.2 | 4381 |
| 280 | 2.38, 0.95 | 5.97, 1.24 | -1.68, 6.98 | 6.2 18.2 42.3 | 3116 |
| 290 | 3.70, 1.52 | 6.94, 1.87 | 5.45, 5.01 | 12.0 21.3 24.7 | 2099 |
| 300 | 1.35, 2.13 | 9.70, 2.01 | 6.07, 16.55 | 11.7 27.1 46.0 | 4387 |
| 310 | 2.43, 0.80 | 13.85, 7.67 | -7.23, 7.74 | 6.0 37.2 63.4 | 5500 |
| 320 | 3.19, 0.63 | 8.57, 9.17 | -3.64, 3.27 | 8.5 35.2 57.6 | 4896 |
| 330 | 3.72, 0.61 | -1.07, 12.79 | -2.93, 1.88 | 10.4 48.1 62.0 | 6335 |
| 340 | 4.86, 0.79 | 5.90, 8.09 | -0.82, 0.86 | 14.5 32.3 43.5 | 3722 |
| 350 | 6.06, 2.49 | -6.57, 13.68 | 0.61, 0.86 | 20.1 59.2 6.0 | 6252 |
| 360 | 6.87, 3.75 | -2.24, 3.74 | 1.65, 0.87 | 23.9 44.5 3.9 | 4276 |
| 370 | 0.10, 7.80 | 2.20, 5.61 | 2.20, 1.35 | 37.8 26.8 7.3 | 5863 |
| 380 | 0.62, 3.74 | 2.35, 9.58 | 3.36, 1.81 | 23.4 37.5 11.9 | 5846 |
| 390 | 1.63, 2.45 | -7.13, 5.79 | 5.14, 3.20 | 13.2 66.8 19.7 | 7095 |
| 400 | 0.40, 2.70 | -3.77, 2.09 | 3.28, 8.15 | 19.7 67.3 33.2 | 7955 |
| 410 | 0.64, 0.99 | -2.26, 1.60 | -3.42, 4.30 | 6.6 57.8 52.3 | 7242 |
| 420 | 1.61, 0.50 | -1.94, 1.27 | -1.39, 1.33 | 2.2 58.5 47.8 | 5169 |
| 430 | 2.29, 0.39 | -1.03, 0.54 | -0.10, 0.71 | 4.5 61.6 21.6 | 3274 |
| 440 | 2.91, 0.40 | -0.27, 0.37 | 0.84, 0.50 | 7.0 40.3 1.8 | 1807 |
| 450 | 3.62, 0.61 | 0.34, 0.35 | 1.64, 0.52 | 10.0 7.2 2.4 | 1190 |
| 460 | 4.25, 1.71 | 0.79, 0.59 | 2.56, 0.90 | 14.1 2.6 6.7 | 1916 |
| 470 | 3.21, 2.52 | 0.86, 0.42 | 2.62, 2.84 | 14.2 1.3 14.9 | 3285 |
| 480 | 2.76, 1.30 | 1.34, 0.39 | 0.92, 2.27 | 8.6 1.2 14.1 | 2860 |
| 490 | 3.21, 1.18 | 1.69, 0.49 | 0.99, 0.98 | 9.7 2.5 4.6 | 1968 |
| 500 | 4.12, 1.22 | 2.05, 1.05 | 1.82, 0.72 | 12.7 5.7 3.6 | 1917 |
| 510 | 3.58, 2.29 | 1.28, 0.93 | 1.88, 1.01 | 14.1 3.8 5.1 | 2832 |
| 520 | 3.88, 1.10 | 1.70, 0.40 | 2.23, 0.52 | 11.7 2.2 4.5 | 1308 |
| 530 | 5.18, 1.08 | 2.16, 0.34 | 2.86, 0.45 | 15.8 3.9 6.9 | 1077 |
| 540 | 6.87, 1.72 | 2.48, 0.42 | 3.53, 0.54 | 20.9 5.3 9.6 | 1365 |
| 550 | 9.62, 3.93 | 2.86, 0.37 | 4.39, 0.82 | 28.6 6.8 13.0 | 2128 |
| 560 | 11.30, 13.91 | 3.37, 0.43 | 5.51, 1.65 | 42.4 8.9 17.5 | 5360 |
| 570 | -7.23, 13.36 | 4.02, 0.61 | 6.44, 2.79 | 60.5 11.5 21.4 | 9640 |
| 580 | -5.16, 4.17 | 4.84, 1.11 | 8.93, 6.99 | 63.3 14.8 31.9 | 9173 |
| 590 | -3.28, 2.51 | 5.67, 1.69 | -1.60, 14.31 | 59.4 17.9 50.5 | 12615 |
| 600 | -1.99, 1.18 | 7.64, 3.51 | -4.42, 4.66 | 60.9 24.8 57.5 | 11098 |
| 610 | -0.87, 0.74 | 6.12, 9.71 | -2.10, 2.92 | 48.8 35.6 45.3 | 11057 |
| 620 | -0.05, 0.61 | 2.65, 8.19 | -2.22, 1.92 | 20.5 33.9 53.4 | 10151 |
| 630 | 0.50, 0.80 | -2.84, 11.93 | -1.20, 0.90 | 6.7 50.7 52.6 | 11565 |
| 640 | 0.58, 0.64 | -5.72, 4.24 | -0.41, 0.57 | 4.7 65.8 38.1 | 9812 |
| 650 | 1.08, 0.45 | -3.57, 1.69 | 0.19, 0.43 | 1.1 70.1 12.1 | 6872 |
| 660 | 1.60, 0.44 | -2.24, 0.94 | 0.70, 0.38 | 2.0 69.5 1.9 | 5319 |
| 670 | 2.14, 0.52 | -1.42, 0.59 | 1.17, 0.39 | 4.1 67.8 0.9 | 4403 |
| 680 | 2.81, 0.72 | -0.81, 0.41 | 1.66, 0.45 | 7.2 62.3 2.3 | 3750 |
| 690 | 3.76, 1.23 | -0.36, 0.32 | 2.25, 0.62 | 11.5 50.0 4.8 | 3373 |
| 700 | 5.16, 2.75 | 0.01, 0.27 | 3.03, 1.08 | 18.7 25.8 8.8 | 3680 |
| 710 | 4.79, 7.93 | 0.33, 0.25 | 3.79, 2.46 | 31.9 7.3 15.0 | 6858 |
| 720 | -2.73, 6.90 | 0.63, 0.28 | 3.69, 4.19 | 46.7 1.9 20.9 | 10250 |
| 730 | -2.81, 3.68 | 0.87, 0.36 | 0.56, 8.04 | 49.4 1.0 37.1 | 12402 |
| 740 | -2.48, 1.72 | 1.13, 0.37 | -3.49, 3.77 | 58.9 0.8 54.4 | 12109 |
| 750 | -1.51, 0.91 | 1.54, 0.51 | -2.36, 1.45 | 59.0 2.1 61.3 | 9690 |
| 760 | -0.89, 0.78 | 2.09, 0.98 | -1.46, 0.77 | 48.0 5.4 62.2 | 8264 |
| 770 | -0.79, 0.61 | 2.41, 2.48 | -0.93, 0.48 | 51.1 13.1 61.7 | 8587 |
| 780 | -0.48, 0.34 | -0.41, 3.60 | -0.53, 0.31 | 55.1 29.2 59.6 | 9504 |
| 790 | -0.19, 0.22 | -1.11, 1.39 | -0.24, 0.22 | 48.4 41.3 52.2 | 7375 |
| 800 | 0.03, 0.17 | -0.56, 0.60 | -0.01, 0.17 | 30.5 43.2 35.6 | 4688 |
| 810 | 0.20, 0.13 | -0.16, 0.33 | 0.16, 0.13 | 13.9 35.8 16.7 | 2730 |
| 820 | 0.34, 0.11 | 0.11, 0.21 | 0.31, 0.11 | 6.9 19.2 8.1 | 1509 |
| 830 | 0.46, 0.09 | 0.31, 0.15 | 0.43, 0.09 | 3.7 8.2 4.4 | 930 |
| 840 | 0.56, 0.08 | 0.45, 0.11 | 0.53, 0.08 | 2.1 3.9 2.5 | 663 |
| 850 | 0.65, 0.07 | 0.57, 0.09 | 0.63, 0.07 | 1.2 2.0 1.4 | 512 |
| 860 | 0.73, 0.06 | 0.67, 0.07 | 0.71, 0.06 | 0.6 1.0 0.8 | 415 |
| 870 | 0.80, 0.05 | 0.75, 0.06 | 0.78, 0.05 | 0.3 0.5 0.4 | 347 |
| 880 | 0.87, 0.05 | 0.82, 0.05 | 0.84, 0.05 | 0.1 0.3 0.2 | 297 |
| 890 | 0.92, 0.04 | 0.89, 0.05 | 0.90, 0.04 | 0.1 0.1 0.1 | 259 |
| 900 | 0.98, 0.04 | 0.94, 0.04 | 0.95, 0.04 | 0.0 0.0 0.0 | 229 |
| 910 | 1.02, 0.04 | 0.99, 0.04 | 1.00, 0.03 | 0.0 0.0 0.0 | 204 |
| 920 | 1.07, 0.03 | 1.04, 0.03 | 1.04, 0.03 | 0.0 0.0 0.0 | 184 |
| 930 | 1.11, 0.03 | 1.08, 0.03 | 1.08, 0.03 | 0.1 0.0 0.0 | 167 |
| 940 | 1.15, 0.03 | 1.12, 0.03 | 1.12, 0.03 | 0.1 0.1 0.1 | 153 |

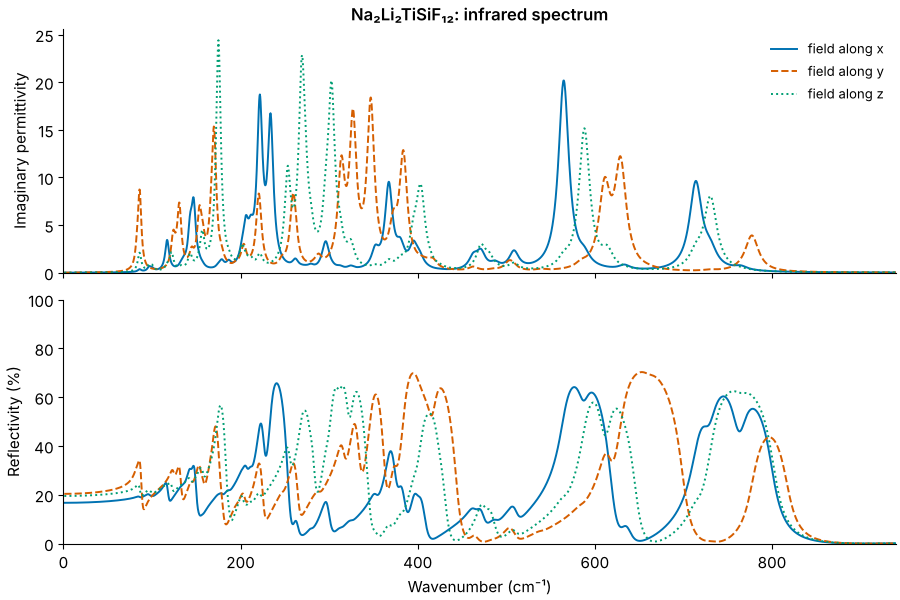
The imaginary permittivity (top) and the reflectivity at normal incidence (bottom) of polymorph S40 of Na2Li2TiSiF12, for light polarised along each Cartesian axis. Each line has an assumed width of 3 cm⁻¹ plus 2% of its frequency.

Without damping, the widest bands of negative permittivity are 765–800 cm⁻¹ along x; 629–700 cm⁻¹ along y; 731–801 cm⁻¹ along z.

## Error bars

The whole strength is 6132 ± 1 km/mol per formula unit. None of the tests changes it in these digits. With the field's response in HSE06 instead it is 6179 km/mol per formula unit, which the error bar leaves out.

The error bars are numerical, and rounded up. They leave out the functional's own error, which is usually the larger, and all effects of temperature.

## Limits

Widths are assumed. Overtones, combinations, free carriers and the shifts that a powder's grains cause are left out.
